# Fermi surface and conduction: Fr5Hg, polymorph S147

The bands are VASP's, in r²SCAN, with a Hubbard U where the polymorph has one.

Fr5Hg is treated as an alloy, with no charges.

## Fermi surface and conduction of Fr5Hg (S147)

The values are those of state S147, which stands for the polymorph.

The cell, in Å, is the one relaxed in r²SCAN+rVV10, with 24 atoms. Tensors are in its Cartesian frame.

```
    5.2714    -0.0141     0.0828
    0.0440     9.5188    -0.0948
    0.8755    -0.0459    44.6240
```

The density was found in r²SCAN without spin polarisation or U, in VASP, with plane waves to 500 eV on a 6×4×2 mesh. The levels were then calculated on a 14×8×4 mesh, at 228 distinct points, and BoltzTraP2's Fourier series carried them to a 99×55×11 one. The series was made smooth as if the cell were 22 Å long, since the dispersion along a longer one would fade between the calculated points. All that took 5255 s on 60 CPUs (AMD EPYC). These are the levels of the 8 bands that come nearest to the Fermi level, in eV from VASP's value of it, at the 120 points where one is nearest.

| k | Band 125 | Band 126 | Band 127 | Band 130 | Band 132 | Band 133 | Band 134 | Band 135 |
| --- | --- | --- | --- | --- | --- | --- | --- | --- |
| (−0.214, 0.375, 0) | −0.647 | −0.576 | −0.562 | −0.332 | −0.086 | 0.000 | 0.035 | 0.088 |
| (0.143, 0.125, 0) | −0.996 | −0.959 | −0.493 | −0.105 | 0.001 | 0.009 | 0.076 | 0.228 |
| (−0.071, 0.25, 0) | −1.004 | −0.967 | −0.582 | −0.437 | −0.317 | −0.133 | −0.025 | 0.001 |
| (0.214, 0.5, 0.25) | −0.768 | −0.763 | −0.608 | −0.404 | −0.233 | −0.020 | −0.001 | 0.165 |
| (0.5, −0.375, 0.25) | −0.001 | 0.009 | 0.069 | 0.169 | 0.228 | 0.246 | 0.266 | 0.328 |
| (0.071, −0.25, 0.25) | −1.091 | −0.875 | −0.583 | −0.442 | −0.302 | −0.154 | −0.019 | 0.001 |
| (0.429, 0.25, 0.5) | −0.210 | −0.054 | 0.001 | 0.230 | 0.323 | 0.396 | 0.428 | 0.454 |
| (0.214, 0.5, 0) | −0.765 | −0.761 | −0.614 | −0.397 | −0.253 | 0.002 | 0.018 | 0.162 |
| (0.429, −0.375, 0.25) | −0.075 | 0.002 | 0.055 | 0.144 | 0.202 | 0.230 | 0.290 | 0.324 |
| (0.143, 0.125, 0.5) | −1.184 | −0.755 | −0.664 | −0.101 | −0.047 | 0.002 | 0.098 | 0.172 |
| (−0.143, 0.125, 0) | −1.004 | −0.951 | −0.498 | −0.105 | 0.003 | 0.009 | 0.070 | 0.225 |
| (0.214, 0.375, 0) | −0.648 | −0.578 | −0.553 | −0.341 | −0.043 | −0.014 | 0.003 | 0.101 |
| (−0.429, 0.375, 0) | −0.078 | 0.003 | 0.053 | 0.130 | 0.223 | 0.239 | 0.267 | 0.274 |
| (−0.357, 0.375, 0) | −0.331 | −0.170 | −0.134 | −0.003 | 0.185 | 0.230 | 0.266 | 0.274 |
| (0, 0.125, 0.5) | −1.041 | −0.924 | −0.823 | −0.234 | −0.175 | −0.095 | −0.003 | 0.139 |
| (0.286, 0.125, 0) | −0.634 | −0.579 | −0.493 | 0.283 | 0.392 | 0.397 | 0.468 | 0.472 |
| (0.5, 0.375, 0) | 0.004 | 0.009 | 0.075 | 0.170 | 0.215 | 0.238 | 0.298 | 0.315 |
| (0.071, 0.25, 0.25) | −1.104 | −0.862 | −0.583 | −0.437 | −0.292 | −0.146 | −0.018 | −0.004 |
| (−0.071, 0.375, 0.25) | −0.938 | −0.933 | −0.869 | −0.598 | −0.404 | −0.201 | −0.101 | 0.004 |
| (0, −0.125, 0.25) | −1.048 | −1.013 | −0.733 | −0.232 | −0.179 | −0.093 | 0.004 | 0.109 |
| (−0.429, 0.375, 0.5) | −0.069 | 0.004 | 0.047 | 0.139 | 0.202 | 0.222 | 0.288 | 0.345 |
| (0.071, 0.25, 0) | −0.994 | −0.979 | −0.582 | −0.437 | −0.316 | −0.136 | −0.026 | 0.005 |
| (0.357, 0.375, 0) | −0.341 | −0.180 | −0.145 | 0.005 | 0.223 | 0.256 | 0.280 | 0.313 |
| (−0.429, 0.375, 0.25) | −0.071 | 0.005 | 0.046 | 0.134 | 0.221 | 0.228 | 0.269 | 0.295 |
| (−0.429, −0.375, 0.25) | −0.084 | −0.030 | 0.005 | 0.149 | 0.219 | 0.278 | 0.321 | 0.330 |
| (−0.071, −0.25, 0.25) | −1.112 | −0.853 | −0.584 | −0.442 | −0.285 | −0.159 | −0.022 | 0.005 |
| (0.286, 0.25, 0.5) | −0.596 | −0.556 | −0.238 | −0.005 | 0.217 | 0.264 | 0.325 | 0.370 |
| (0.429, 0.375, 0.5) | −0.086 | −0.031 | 0.005 | 0.139 | 0.236 | 0.257 | 0.280 | 0.309 |
| (0.286, 0.25, 0) | −0.557 | −0.483 | −0.407 | 0.006 | 0.091 | 0.176 | 0.363 | 0.461 |
| (0, 0.375, 0.25) | −0.977 | −0.964 | −0.909 | −0.638 | −0.430 | −0.237 | −0.143 | −0.006 |
| (−0.143, 0.375, 0.25) | −0.825 | −0.819 | −0.755 | −0.502 | −0.327 | −0.149 | 0.006 | 0.039 |
| (−0.143, 0.125, 0.5) | −1.179 | −0.760 | −0.660 | −0.104 | −0.049 | −0.006 | 0.105 | 0.172 |
| (0.5, 0.5, 0) | 0.076 | 0.089 | 0.127 | 0.187 | 0.214 | 0.234 | 0.237 | 0.252 |
| (−0.071, 0.25, 0.25) | −1.123 | −0.841 | −0.596 | −0.438 | −0.280 | −0.150 | −0.029 | 0.007 |
| (−0.071, −0.375, 0.25) | −0.937 | −0.918 | −0.864 | −0.586 | −0.405 | −0.194 | −0.107 | 0.007 |
| (−0.214, −0.25, 0.25) | −0.808 | −0.534 | −0.498 | −0.204 | 0.007 | 0.044 | 0.150 | 0.278 |
| (−0.429, 0.125, 0.5) | −0.318 | −0.098 | 0.007 | 0.345 | 0.404 | 0.464 | 0.500 | 0.555 |
| (0.214, 0.25, 0.25) | −0.770 | −0.577 | −0.498 | −0.229 | −0.018 | −0.008 | 0.209 | 0.292 |
| (0.5, 0.5, 0.25) | 0.080 | 0.086 | 0.127 | 0.187 | 0.207 | 0.235 | 0.239 | 0.258 |
| (0, −0.375, 0.25) | −0.978 | −0.948 | −0.904 | −0.623 | −0.431 | −0.230 | −0.149 | 0.008 |
| (−0.357, −0.375, 0.25) | −0.324 | −0.192 | −0.181 | 0.008 | 0.186 | 0.191 | 0.276 | 0.360 |
| (0.5, 0.25, 0) | −0.031 | −0.009 | 0.041 | 0.147 | 0.262 | 0.290 | 0.396 | 0.406 |
| (0.071, 0.5, 0) | −1.040 | −1.034 | −0.916 | −0.587 | −0.539 | −0.093 | −0.087 | −0.013 |
| (0.286, 0, 0.25) | −0.661 | −0.641 | −0.489 | 0.322 | 0.612 | 0.616 | 0.628 | 0.633 |
| (−0.143, −0.375, 0.25) | −0.819 | −0.811 | −0.755 | −0.501 | −0.313 | −0.147 | −0.009 | 0.031 |
| (0.5, 0.5, 0.5) | 0.082 | 0.085 | 0.125 | 0.186 | 0.198 | 0.235 | 0.240 | 0.269 |
| (0, 0.125, 0.25) | −1.041 | −1.014 | −0.738 | −0.234 | −0.173 | −0.102 | 0.010 | 0.121 |
| (0, 0.25, 0.25) | −1.155 | −0.893 | −0.626 | −0.472 | −0.327 | −0.176 | −0.066 | −0.010 |
| (−0.429, 0.25, 0.25) | −0.202 | −0.027 | 0.010 | 0.245 | 0.318 | 0.380 | 0.387 | 0.417 |
| (0.357, 0.375, 0.25) | −0.340 | −0.187 | −0.163 | −0.010 | 0.174 | 0.265 | 0.273 | 0.298 |
| (0.214, −0.25, 0.25) | −0.752 | −0.596 | −0.496 | −0.220 | −0.055 | 0.010 | 0.190 | 0.298 |
| (−0.429, −0.125, 0.25) | −0.322 | −0.103 | −0.010 | 0.345 | 0.406 | 0.478 | 0.553 | 0.568 |
| (−0.286, 0.25, 0.5) | −0.582 | −0.553 | −0.269 | −0.010 | 0.211 | 0.224 | 0.286 | 0.393 |
| (0.143, 0.5, 0) | −0.933 | −0.928 | −0.796 | −0.514 | −0.422 | −0.035 | −0.011 | 0.024 |
| (0.143, 0.125, 0.25) | −1.083 | −0.868 | −0.556 | −0.101 | −0.011 | 0.016 | 0.071 | 0.201 |
| (−0.143, 0.125, 0.25) | −1.122 | −0.824 | −0.598 | −0.102 | −0.029 | 0.011 | 0.079 | 0.191 |
| (−0.286, −0.25, 0.25) | −0.570 | −0.556 | −0.306 | −0.011 | 0.189 | 0.221 | 0.310 | 0.436 |
| (0.143, −0.125, 0.25) | −1.075 | −0.876 | −0.549 | −0.107 | −0.013 | −0.011 | 0.092 | 0.205 |
| (−0.286, −0.375, 0.25) | −0.481 | −0.420 | −0.408 | −0.185 | 0.012 | 0.049 | 0.241 | 0.314 |
| (−0.143, −0.125, 0.25) | −1.116 | −0.833 | −0.588 | −0.104 | −0.021 | −0.012 | 0.099 | 0.189 |
| (0.071, 0, 0.5) | −1.010 | −0.922 | −0.821 | −0.029 | 0.075 | 0.091 | 0.146 | 0.151 |
| (0.357, 0, 0) | −0.575 | −0.394 | −0.223 | 0.421 | 0.746 | 0.757 | 0.763 | 0.774 |
| (0.214, 0.25, 0) | −0.703 | −0.653 | −0.498 | −0.201 | −0.089 | −0.013 | 0.231 | 0.289 |
| (−0.071, 0, 0.25) | −1.013 | −1.002 | −0.743 | −0.030 | 0.071 | 0.096 | 0.142 | 0.151 |
| (−0.286, 0.25, 0.25) | −0.572 | −0.553 | −0.269 | −0.013 | 0.197 | 0.235 | 0.327 | 0.369 |
| (−0.357, −0.125, 0.25) | −0.541 | −0.377 | −0.169 | 0.420 | 0.488 | 0.551 | 0.608 | 0.652 |
| (−0.357, 0.125, 0.5) | −0.537 | −0.372 | −0.164 | 0.412 | 0.490 | 0.535 | 0.596 | 0.622 |
| (0.5, 0.375, 0.5) | −0.016 | 0.013 | 0.080 | 0.173 | 0.228 | 0.249 | 0.264 | 0.300 |
| (−0.286, 0.375, 0.5) | −0.476 | −0.424 | −0.408 | −0.152 | −0.013 | 0.015 | 0.257 | 0.313 |
| (0.071, 0, 0.25) | −1.028 | −1.008 | −0.724 | −0.030 | 0.067 | 0.101 | 0.139 | 0.151 |
| (0.357, 0.125, 0.25) | −0.549 | −0.359 | −0.198 | 0.419 | 0.495 | 0.543 | 0.604 | 0.665 |
| (0.5, 0.375, 0.25) | −0.014 | 0.020 | 0.068 | 0.164 | 0.228 | 0.243 | 0.281 | 0.292 |
| (0.5, −0.25, 0.25) | −0.019 | −0.014 | 0.043 | 0.163 | 0.290 | 0.310 | 0.338 | 0.437 |
| (−0.143, −0.25, 0.25) | −0.996 | −0.726 | −0.477 | −0.335 | −0.165 | −0.098 | 0.014 | 0.101 |
| (0.071, 0, 0) | −1.126 | −1.010 | −0.659 | −0.030 | 0.065 | 0.105 | 0.135 | 0.151 |
| (0.357, 0, 0.25) | −0.575 | −0.395 | −0.222 | 0.421 | 0.746 | 0.755 | 0.767 | 0.773 |
| (0.429, 0.375, 0.25) | −0.092 | −0.035 | 0.015 | 0.127 | 0.236 | 0.270 | 0.293 | 0.313 |
| (0.429, 0.375, 0) | −0.091 | −0.034 | 0.016 | 0.135 | 0.223 | 0.285 | 0.326 | 0.341 |
| (0.357, −0.375, 0.25) | −0.330 | −0.165 | −0.125 | −0.016 | 0.189 | 0.255 | 0.276 | 0.311 |
| (0, 0.5, 0) | −1.076 | −1.070 | −0.957 | −0.616 | −0.584 | −0.127 | −0.125 | −0.021 |
| (−0.357, 0.125, 0.25) | −0.538 | −0.370 | −0.164 | 0.411 | 0.493 | 0.530 | 0.598 | 0.628 |
| (0.5, 0.25, 0.25) | −0.035 | −0.017 | 0.058 | 0.174 | 0.242 | 0.336 | 0.363 | 0.398 |
| (0.429, 0, 0.5) | −0.335 | −0.110 | −0.018 | 0.369 | 0.427 | 0.520 | 0.595 | 0.610 |
| (0.5, 0.25, 0.5) | −0.026 | −0.018 | 0.049 | 0.180 | 0.268 | 0.326 | 0.353 | 0.405 |
| (−0.357, 0.125, 0) | −0.547 | −0.350 | −0.198 | 0.411 | 0.494 | 0.531 | 0.590 | 0.639 |
| (0, −0.25, 0.25) | −1.144 | −0.904 | −0.624 | −0.482 | −0.332 | −0.187 | −0.064 | −0.019 |
| (0, 0.125, 0) | −1.134 | −1.038 | −0.661 | −0.232 | −0.177 | −0.100 | 0.020 | 0.093 |
| (−0.286, 0.125, 0) | −0.633 | −0.582 | −0.481 | 0.282 | 0.370 | 0.389 | 0.458 | 0.470 |
| (0.286, 0.25, 0.25) | −0.557 | −0.524 | −0.355 | −0.020 | 0.167 | 0.177 | 0.393 | 0.427 |
| (−0.214, 0.25, 0.25) | −0.817 | −0.513 | −0.494 | −0.220 | 0.020 | 0.028 | 0.166 | 0.240 |
| (0.071, 0.375, 0.25) | −0.936 | −0.916 | −0.869 | −0.604 | −0.391 | −0.220 | −0.115 | 0.020 |
| (0.071, 0.125, 0) | −1.119 | −1.089 | −0.617 | −0.192 | −0.131 | −0.060 | 0.021 | 0.136 |
| (−0.429, 0.125, 0.25) | −0.302 | −0.083 | −0.021 | 0.340 | 0.398 | 0.458 | 0.512 | 0.574 |
| (−0.143, 0.25, 0.25) | −1.007 | −0.709 | −0.496 | −0.366 | −0.156 | −0.118 | 0.021 | 0.084 |
| (0.357, 0.25, 0.5) | −0.447 | −0.314 | −0.046 | 0.180 | 0.273 | 0.354 | 0.433 | 0.444 |
| (0.214, 0.375, 0.25) | −0.646 | −0.610 | −0.585 | −0.355 | −0.141 | −0.022 | 0.104 | 0.110 |
| (−0.357, 0.5, 0.25) | −0.296 | −0.292 | −0.184 | −0.022 | 0.053 | 0.164 | 0.232 | 0.286 |
| (0.286, −0.25, 0.25) | −0.555 | −0.501 | −0.376 | −0.022 | 0.102 | 0.181 | 0.335 | 0.452 |
| (0.5, −0.125, 0.25) | −0.037 | −0.022 | 0.029 | 0.187 | 0.357 | 0.387 | 0.420 | 0.556 |
| (0.5, 0.125, 0.5) | −0.036 | −0.022 | 0.034 | 0.192 | 0.309 | 0.416 | 0.471 | 0.493 |
| (−0.071, 0.125, 0) | −1.123 | −1.085 | −0.619 | −0.193 | −0.133 | −0.059 | 0.024 | 0.133 |
| (−0.429, 0, 0.25) | −0.336 | −0.106 | −0.024 | 0.366 | 0.437 | 0.505 | 0.598 | 0.632 |
| (0.357, −0.125, 0.25) | −0.546 | −0.352 | −0.197 | 0.412 | 0.491 | 0.537 | 0.587 | 0.632 |
| (0.357, 0.125, 0.5) | −0.540 | −0.380 | −0.162 | 0.419 | 0.493 | 0.542 | 0.612 | 0.648 |
| (0.143, 0.375, 0.5) | −0.868 | −0.819 | −0.755 | −0.457 | −0.329 | −0.144 | 0.024 | 0.071 |
| (0.429, 0.5, 0.5) | −0.058 | −0.052 | 0.024 | 0.104 | 0.157 | 0.219 | 0.225 | 0.283 |
| (0.357, 0.125, 0) | −0.550 | −0.356 | −0.204 | 0.420 | 0.490 | 0.553 | 0.599 | 0.660 |
| (0.357, 0.5, 0.5) | −0.297 | −0.289 | −0.185 | −0.035 | 0.060 | 0.182 | 0.217 | 0.270 |
| (−0.286, 0.25, 0) | −0.554 | −0.491 | −0.382 | −0.026 | 0.124 | 0.162 | 0.388 | 0.420 |
| (0.143, 0.375, 0.25) | −0.819 | −0.793 | −0.753 | −0.500 | −0.292 | −0.157 | −0.026 | 0.041 |
| (−0.357, 0.375, 0.5) | −0.311 | −0.173 | −0.167 | 0.026 | 0.149 | 0.195 | 0.266 | 0.353 |
| (−0.143, 0.375, 0.5) | −0.860 | −0.819 | −0.756 | −0.476 | −0.332 | −0.139 | 0.026 | 0.053 |
| (−0.214, 0.25, 0) | −0.715 | −0.633 | −0.496 | −0.222 | −0.076 | −0.027 | 0.247 | 0.279 |
| (0.286, 0.375, 0.25) | −0.482 | −0.403 | −0.388 | −0.191 | 0.027 | 0.153 | 0.204 | 0.254 |
| (0.429, 0.5, 0.25) | −0.060 | −0.053 | 0.027 | 0.089 | 0.182 | 0.209 | 0.216 | 0.282 |
| (−0.429, 0.5, 0.25) | −0.059 | −0.051 | 0.027 | 0.105 | 0.144 | 0.195 | 0.248 | 0.327 |
| (0.429, 0.125, 0.5) | −0.306 | −0.097 | −0.027 | 0.334 | 0.404 | 0.488 | 0.553 | 0.580 |
| (0.5, 0, 0.25) | −0.047 | −0.028 | 0.034 | 0.207 | 0.365 | 0.423 | 0.511 | 0.564 |
| (−0.214, 0.5, 0.25) | −0.770 | −0.766 | −0.603 | −0.424 | −0.207 | −0.053 | −0.028 | 0.198 |
| (0.286, −0.125, 0.25) | −0.633 | −0.601 | −0.462 | 0.281 | 0.368 | 0.382 | 0.468 | 0.474 |

For the density VASP printed:

```
       N       E                     dE             d eps       ncg     rms          rms(c)
DAV:   1    -0.144740122799E+04   -0.14474E+04   -0.77251E+00 10740   0.795E+00    0.145E+01
DAV:   2    -0.144708827469E+04    0.31295E+00   -0.40038E+00 14100   0.287E+00    0.461E+00
DAV:   3    -0.144711353537E+04   -0.25261E-01   -0.12436E-01 12810   0.818E-01    0.292E+00
DAV:   4    -0.144711559547E+04   -0.20601E-02   -0.44569E-02 11865   0.415E-01    0.122E+00
DAV:   5    -0.144711986882E+04   -0.42733E-02   -0.13380E-02 12975   0.226E-01    0.302E-01
DAV:   6    -0.144712143541E+04   -0.15666E-02   -0.29014E-03 12105   0.136E-01    0.118E-01
DAV:   7    -0.144712196549E+04   -0.53009E-03   -0.84106E-04 10335   0.683E-02    0.489E-02
DAV:   8    -0.144712216777E+04   -0.20227E-03   -0.23357E-04  7200   0.422E-02    0.240E-02
DAV:   9    -0.144712224338E+04   -0.75612E-04   -0.10357E-04  7635   0.348E-02    0.967E-03
DAV:  10    -0.144712228351E+04   -0.40129E-04   -0.87660E-05  6885   0.335E-02    0.521E-03
DAV:  11    -0.144712228999E+04   -0.64804E-05   -0.23220E-05  5880   0.257E-02    0.382E-03
DAV:  12    -0.144712229481E+04   -0.48237E-05   -0.21605E-05  5880   0.206E-02    0.156E-03
DAV:  13    -0.144712229598E+04   -0.11687E-05   -0.96218E-06  5880   0.178E-02
   1 F= -.14471223E+04 E0= -.14470618E+04  d E =-.120988E+00
```

### The Fermi surface

Counting the electrons on the fine mesh at 300 K puts the Fermi level −12 meV from VASP's. The sheets are:

| Band | Share of the zone filled | States per eV and cell | Speed (10⁶ m/s) | Width (eV) |
| --- | --- | --- | --- | --- |
| 122 | 0.997 | 0.172 | 0.22 | 1.73 |
| 123 | 0.994 | 0.362 | 0.20 | 1.59 |
| 124 | 0.990 | 0.541 | 0.23 | 1.44 |
| 125 | 0.963 | 1.26 | 0.25 | 1.32 |
| 126 | 0.935 | 2.12 | 0.22 | 1.21 |
| 127 | 0.824 | 2.26 | 0.32 | 1.08 |
| 128 | 0.726 | 1.69 | 0.43 | 1.21 |
| 129 | 0.619 | 1.53 | 0.49 | 1.12 |
| 130 | 0.536 | 1.88 | 0.44 | 1.19 |
| 131 | 0.460 | 2.06 | 0.41 | 1.27 |
| 132 | 0.393 | 1.90 | 0.48 | 1.33 |
| 133 | 0.327 | 2.20 | 0.39 | 1.08 |
| 134 | 0.191 | 2.83 | 0.31 | 1.09 |
| 135 | 0.044 | 1.82 | 0.32 | 0.86 |
| 136 | 0.003 | 0.178 | 0.39 | 0.80 |

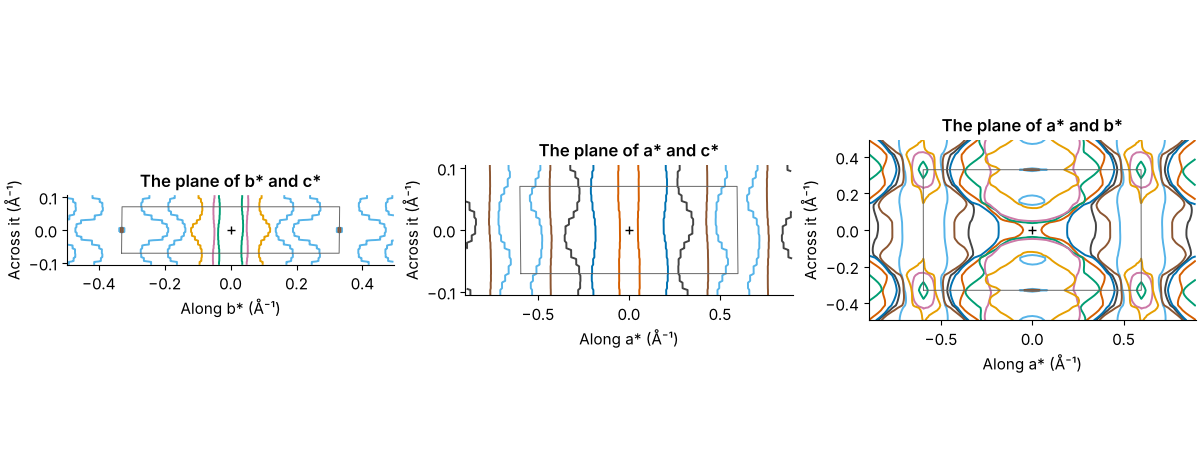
The Fermi surface of Fr5Hg (S147), cut by three planes through Γ, which the cross marks. The grey outline is one cell of the reciprocal lattice, whose a*, b* and c* lie along the Cartesian directions (1.00, 0.00, −0.02), (0.00, 1.00, 0.00) and (−0.02, 0.01, 1.00). A long, thin plane is stretched, so its two axes have different scales. Colours tell neighbouring bands apart, and repeat.

### Conduction

With one time τ between collisions, σ/τ = e² ∑ vv (−∂f/∂E) over a unit volume. At 300 K, in 10¹⁹ S/(m s), it is:

```
    9.419     0.074     0.032
    0.074     8.281     0.082
    0.032     0.082     4.635
```

Each principal value gives a plasma energy ħ√(σ/τε₀). With one free path λ instead, σ/λ is the same sum with each term over its speed. In 10¹⁴ S/m² it is:

```
    2.443     0.022     0.010
    0.022     1.910     0.017
    0.010     0.017     1.106
```

15 bands cross the Fermi level, with 0.95 states per eV and atom and a root mean square speed of 0.37×10⁶ m/s. The unscreened plasma energies along the principal axes are 1.5, 2.0 and 2.1 eV. The product of the resistivity and the free path is 55×10⁻¹⁶ Ω m², the inverse of the mean σ/λ, which is for grains side by side.

| T (K) | Fermi level (meV) | States per eV and atom | σ/τ (S/(m s)) | σ/τ on the coarser mesh | S (μV/K) | S on the coarser mesh |
| --- | --- | --- | --- | --- | --- | --- |
| 300 | −12 | 0.952 | 7.45×10¹⁹ | 5.86×10¹⁹ | +2.8 | +0.8 |
| 600 | −14 | 0.949 | 7.69×10¹⁹ | 5.99×10¹⁹ | +10.3 | +4.8 |
| 900 | −17 | 0.941 | 7.80×10¹⁹ | 6.02×10¹⁹ | +13.3 | +8.0 |

### Limits

Two bands touch within 0.1 eV of the Fermi level. The Fourier series rounds that crossing, which tends to make the density of states too high and the speeds too low. Spin–orbit coupling, which is strong on Hg and Fr, may split bands and reshape the sheets. A mesh twice as coarse, on the same density, changes the mean σ/τ by 21%, and a Fourier series smooths the places where bands cross. Spin–orbit coupling is left out. The time between collisions wasn't calculated, since that needs the coupling to phonons, so no resistivity is predicted. One time for all carriers often gives a metal's Seebeck coefficient the wrong sign.
